# The orderings of RbMg2Tl4HgI10 on framework F1

The nominal charges in RbMg2Tl4HgI10 are Rb +1, Mg +2, Tl +1, Hg +1 and I -1. This lists ways in which its elements can be arranged on one framework, each relaxed, atoms and cell together. These energies come from a learned interatomic potential, not from DFT, and are for static structures at zero pressure.

Framework F1 was taken from state S1. In its cell of 36 atoms, Rb, Hg and Tl share sites, which gives 2970 arrangements. With the shared sites taken as alike it has space group P2, and 2 symmetry operations map the cell on itself. Symmetry leaves 1578 distinct ones, and all were relaxed. In 406 the atoms left the framework as they relaxed.

The mean cell, in Å and degrees: a 10.618, b 10.602, c 12.880, α 90.0, β 90.1, γ 75.5
Its other atoms, in fractional coordinates:
Mg 0.017 0.025 0.765
Mg 0.009 0.030 0.260
Mg 0.515 0.539 0.765
Mg 0.520 0.533 0.260
I 0.918 0.908 0.921
I 0.453 0.794 0.269
I 0.576 0.274 0.765
I 0.116 0.136 0.419
I 0.019 0.523 0.517
I 0.048 0.526 0.027
I 0.512 0.042 0.509
I 0.475 0.039 0.021
I 0.746 0.096 0.268
I 0.279 0.972 0.756
I 0.783 0.473 0.272
I 0.254 0.592 0.763
I 0.073 0.769 0.269
I 0.618 0.633 0.598
I 0.436 0.428 0.092
I 0.956 0.290 0.769
I 0.619 0.656 0.920
I 0.412 0.429 0.419
I 0.093 0.136 0.094
I 0.912 0.930 0.599
The shared sites:
1 0.264 0.781 0.506
2 0.767 0.282 0.511
3 0.700 0.162 0.013
4 0.823 0.401 0.021
5 0.407 0.129 0.269
6 0.618 0.928 0.743
7 0.126 0.431 0.279
8 0.912 0.638 0.751
9 0.266 0.782 0.018
10 0.265 0.278 0.621
11 0.256 0.289 0.907
12 0.765 0.782 0.391

Each line gives the elements on the shared sites in that order, the space group before relaxing if it isn't P1, the number of arrangements that symmetry makes the same as this one, the relaxed volume in Å³/atom, and the energy in meV per atom above the lowest state of RbMg2Tl4HgI10 that the search found. These are the 100 lowest of the 1578, in no order.

Tl Tl Hg Rb Rb Tl Tl Tl Tl Tl Hg Tl, ×2, 37.92, +27.9, left the framework
Hg Tl Tl Tl Rb Hg Tl Tl Rb Tl Tl Tl, ×2, 39.03, +18.3, left the framework
Hg Tl Tl Tl Tl Tl Tl Hg Rb Tl Rb Tl, ×2, 38.98, +18.1, left the framework
Tl Tl Hg Hg Tl Tl Tl Rb Tl Rb Tl Tl, ×2, 38.20, +9.8
Rb Tl Hg Rb Hg Tl Tl Tl Tl Tl Tl Tl, ×2, 38.60, +15.1, left the framework
Tl Tl Tl Tl Hg Tl Hg Tl Rb Rb Tl Tl, ×1, 39.14, +30.2, left the framework
Tl Tl Hg Hg Rb Tl Tl Tl Tl Tl Rb Tl, ×2, 38.22, +10.0
Rb Tl Tl Tl Hg Hg Tl Tl Tl Tl Tl Rb, ×2, 38.79, +33.0
Rb Rb Tl Tl Hg Tl Hg Tl Tl Tl Tl Tl, P2, ×1, 38.86, +25.6, left the framework
Tl Rb Tl Tl Hg Tl Hg Tl Tl Tl Tl Rb, P2, ×1, 38.84, +27.5, left the framework
Tl Rb Hg Hg Tl Tl Tl Tl Tl Tl Rb Tl, P2, ×1, 37.99, +5.4
Tl Rb Hg Rb Tl Tl Tl Tl Tl Tl Hg Tl, ×2, 37.85, +25.0, left the framework
Tl Tl Tl Tl Hg Rb Tl Tl Rb Hg Tl Tl, ×2, 39.48, +30.8, left the framework
Tl Tl Tl Rb Hg Tl Hg Tl Rb Tl Tl Tl, ×2, 39.34, +31.6, left the framework
Tl Tl Hg Rb Tl Hg Tl Rb Tl Tl Tl Tl, ×2, 38.67, +15.5, left the framework
Rb Tl Tl Tl Hg Tl Tl Tl Tl Hg Tl Rb, ×2, 39.07, +29.4, left the framework
Tl Rb Hg Hg Tl Tl Tl Tl Tl Rb Tl Tl, P2, ×1, 38.03, +5.7
Rb Tl Tl Tl Rb Tl Tl Tl Tl Hg Hg Tl, ×2, 39.10, +32.5, left the framework
Hg Rb Tl Tl Tl Tl Tl Hg Tl Tl Tl Rb, ×2, 39.03, +17.3, left the framework
Rb Rb Tl Tl Tl Tl Tl Tl Tl Hg Hg Tl, P2, ×1, 38.84, +29.5, left the framework
Tl Tl Tl Tl Hg Tl Hg Rb Tl Tl Tl Rb, ×2, 38.78, +30.9, left the framework
Tl Rb Tl Tl Tl Tl Tl Tl Tl Hg Hg Rb, P2, ×1, 38.83, +32.0
Tl Tl Hg Hg Tl Tl Tl Rb Tl Tl Rb Tl, ×2, 38.20, +9.4
Tl Tl Hg Rb Tl Tl Tl Rb Tl Tl Hg Tl, ×2, 38.00, +28.0, left the framework
Rb Tl Hg Hg Tl Tl Tl Tl Rb Tl Tl Tl, P2, ×1, 37.78, +0.9
Tl Tl Rb Hg Tl Tl Tl Hg Tl Tl Tl Rb, ×2, 38.49, +15.0, left the framework
Tl Tl Hg Hg Tl Tl Tl Tl Rb Tl Tl Rb, ×1, 37.79, +4.8
Tl Tl Tl Tl Hg Tl Hg Tl Rb Tl Rb Tl, ×1, 39.00, +30.3, left the framework
Tl Tl Hg Hg Rb Tl Tl Tl Tl Rb Tl Tl, ×2, 38.25, +10.3
Tl Tl Hg Rb Tl Tl Tl Tl Tl Rb Hg Tl, ×2, 37.94, +27.7, left the framework
Tl Tl Hg Hg Rb Tl Tl Rb Tl Tl Tl Tl, ×2, 37.98, +11.7
Tl Tl Tl Tl Hg Tl Hg Tl Tl Rb Tl Rb, ×1, 38.95, +32.2, left the framework
Rb Tl Tl Tl Hg Tl Hg Tl Tl Rb Tl Tl, P2, ×1, 38.96, +30.2, left the framework
Tl Tl Hg Hg Tl Tl Tl Tl Tl Rb Rb Tl, ×1, 38.20, +10.6
Tl Tl Hg Tl Hg Tl Tl Tl Rb Tl Rb Tl, ×2, 38.95, +19.2, left the framework
Rb Tl Tl Tl Hg Hg Tl Tl Rb Tl Tl Tl, ×2, 38.98, +32.5
Tl Tl Rb Hg Rb Tl Hg Tl Tl Tl Tl Tl, ×2, 38.97, +18.0, left the framework
Tl Rb Tl Tl Hg Tl Hg Tl Rb Tl Tl Tl, P2, ×1, 38.96, +25.3, left the framework
Tl Tl Tl Tl Hg Rb Tl Tl Tl Hg Tl Rb, ×2, 39.44, +32.3, left the framework
Tl Rb Hg Hg Tl Tl Tl Rb Tl Tl Tl Tl, ×2, 38.01, +5.1
Tl Rb Hg Hg Rb Tl Tl Tl Tl Tl Tl Tl, ×2, 37.87, +6.3
Tl Tl Tl Tl Hg Tl Tl Tl Rb Hg Tl Rb, ×2, 39.23, +28.8, left the framework
Tl Tl Tl Tl Rb Tl Tl Tl Rb Hg Hg Tl, ×2, 39.16, +32.1, left the framework
Hg Rb Tl Tl Tl Tl Tl Hg Rb Tl Tl Tl, ×2, 39.01, +14.9, left the framework
Tl Tl Hg Hg Rb Tl Rb Tl Tl Tl Tl Tl, ×1, 38.22, +11.4
Tl Tl Tl Tl Hg Tl Hg Rb Rb Tl Tl Tl, ×2, 38.95, +29.1, left the framework
Tl Rb Tl Tl Tl Tl Tl Tl Rb Hg Hg Tl, P2, ×1, 38.94, +29.3, left the framework
Tl Tl Tl Tl Rb Hg Tl Hg Tl Tl Tl Rb, ×2, 38.74, +30.8, left the framework
Hg Tl Rb Tl Tl Tl Tl Hg Tl Tl Tl Rb, ×2, 39.11, +26.9, left the framework
Tl Tl Tl Tl Hg Tl Hg Tl Tl Tl Rb Rb, ×1, 38.87, +32.5, left the framework
Rb Tl Tl Tl Hg Tl Hg Tl Tl Tl Rb Tl, P2, ×1, 38.89, +30.8, left the framework
Rb Tl Hg Hg Tl Tl Tl Tl Tl Tl Tl Rb, P2, ×1, 37.71, +2.4
Tl Tl Rb Hg Tl Tl Tl Hg Rb Tl Tl Tl, ×2, 38.42, +12.1, left the framework
Rb Tl Tl Tl Tl Tl Tl Tl Tl Hg Hg Rb, P2, ×1, 38.71, +31.2
Tl Rb Tl Tl Hg Tl Hg Rb Tl Tl Tl Tl, ×2, 38.93, +30.3, left the framework
Tl Tl Tl Rb Hg Tl Tl Tl Rb Tl Hg Tl, ×2, 39.63, +31.3, left the framework
Tl Rb Hg Hg Tl Tl Tl Tl Rb Tl Tl Tl, P2, ×1, 37.82, +1.8
Tl Rb Rb Hg Tl Tl Tl Hg Tl Tl Tl Tl, ×2, 38.56, +11.2, left the framework
Rb Tl Hg Hg Tl Tl Tl Tl Tl Rb Tl Tl, P2, ×1, 37.77, +5.2
Tl Tl Hg Hg Tl Tl Tl Tl Tl Rb Tl Rb, ×1, 38.11, +7.9
Tl Tl Hg Hg Tl Rb Tl Rb Tl Tl Tl Tl, ×1, 38.20, +10.1
Tl Rb Tl Tl Hg Tl Tl Tl Tl Hg Tl Rb, ×2, 39.06, +31.1, left the framework
Tl Tl Hg Hg Rb Tl Tl Tl Rb Tl Tl Tl, ×2, 37.95, +7.4
Hg Tl Tl Tl Rb Hg Tl Tl Tl Tl Rb Tl, ×2, 39.17, +23.4, left the framework
Tl Tl Hg Rb Hg Tl Tl Rb Tl Tl Tl Tl, ×2, 39.27, +21.8, left the framework
Tl Rb Tl Tl Rb Tl Tl Tl Tl Hg Hg Tl, ×2, 39.19, +32.7, left the framework
Rb Tl Hg Hg Tl Tl Tl Tl Tl Tl Rb Tl, P2, ×1, 37.77, +4.9
Tl Tl Hg Hg Tl Tl Tl Tl Tl Tl Rb Rb, ×1, 37.78, +8.9
Tl Rb Tl Tl Hg Hg Tl Tl Tl Tl Tl Rb, ×2, 38.95, +33.1
Rb Rb Tl Tl Hg Hg Tl Tl Tl Tl Tl Tl, ×2, 38.90, +31.5
Rb Tl Tl Tl Hg Tl Hg Tl Tl Tl Tl Rb, P2, ×1, 38.70, +26.8, left the framework
Tl Tl Hg Hg Rb Rb Tl Tl Tl Tl Tl Tl, ×2, 38.21, +10.0
Tl Tl Hg Rb Tl Tl Tl Tl Tl Tl Hg Rb, ×2, 38.01, +28.5, left the framework
Tl Tl Hg Hg Tl Tl Tl Rb Rb Tl Tl Tl, ×2, 37.94, +6.8
Rb Tl Hg Rb Tl Tl Tl Tl Tl Tl Hg Tl, ×2, 37.90, +25.0, left the framework
Tl Tl Tl Tl Hg Tl Tl Rb Tl Hg Tl Rb, ×2, 39.35, +32.7, left the framework
Tl Tl Hg Tl Rb Rb Tl Tl Tl Tl Hg Tl, ×2, 38.65, +18.1, left the framework
Tl Tl Tl Tl Tl Tl Tl Tl Rb Hg Hg Rb, P2, ×1, 39.00, +31.3
Tl Tl Rb Hg Tl Tl Tl Rb Tl Tl Hg Tl, ×2, 38.10, +29.0, left the framework
Rb Tl Tl Tl Tl Tl Tl Tl Rb Hg Hg Tl, P2, ×1, 38.93, +29.1, left the framework
Tl Rb Hg Hg Tl Tl Tl Tl Tl Tl Tl Rb, P2, ×1, 37.74, +3.5
Rb Tl Tl Rb Hg Tl Tl Tl Tl Tl Hg Tl, ×2, 39.32, +33.0, left the framework
Rb Rb Hg Hg Tl Tl Tl Tl Tl Tl Tl Tl, P2, ×1, 37.71, 0.0
Tl Rb Tl Tl Hg Tl Hg Tl Tl Tl Rb Tl, P2, ×1, 39.03, +31.0, left the framework
Rb Tl Hg Hg Rb Tl Tl Tl Tl Tl Tl Tl, ×2, 37.80, +5.2
Tl Rb Tl Tl Hg Tl Tl Tl Rb Hg Tl Tl, ×2, 39.17, +29.3, left the framework
Tl Rb Tl Rb Hg Tl Hg Tl Tl Tl Tl Tl, ×2, 39.38, +32.1, left the framework
Tl Tl Hg Hg Rb Tl Tl Tl Tl Tl Tl Rb, ×2, 37.86, +9.1
Tl Tl Hg Hg Tl Tl Tl Tl Rb Rb Tl Tl, ×1, 37.93, +7.6
Hg Tl Tl Tl Tl Tl Tl Hg Rb Tl Tl Rb, ×2, 38.94, +16.1, left the framework
Tl Rb Tl Tl Hg Hg Tl Tl Rb Tl Tl Tl, ×2, 39.01, +32.9
Tl Tl Tl Tl Hg Tl Hg Tl Rb Tl Tl Rb, ×1, 38.92, +26.7, left the framework
Rb Tl Tl Tl Hg Tl Hg Tl Rb Tl Tl Tl, P2, ×1, 38.88, +24.9, left the framework
Tl Tl Hg Hg Tl Tl Tl Tl Rb Tl Rb Tl, ×1, 37.91, +6.5
Rb Tl Hg Hg Tl Tl Tl Rb Tl Tl Tl Tl, ×2, 37.80, +4.7
Tl Tl Hg Rb Tl Tl Tl Tl Rb Tl Hg Tl, ×2, 38.04, +22.9, left the framework
Tl Tl Hg Hg Tl Tl Tl Rb Tl Tl Tl Rb, ×2, 38.13, +7.0
Tl Tl Tl Tl Hg Tl Tl Rb Rb Hg Tl Tl, ×2, 39.40, +30.9, left the framework
Tl Tl Rb Hg Rb Tl Tl Tl Tl Tl Hg Tl, ×2, 37.88, +28.6, left the framework
Tl Rb Tl Tl Hg Tl Hg Tl Tl Rb Tl Tl, P2, ×1, 39.11, +30.1, left the framework

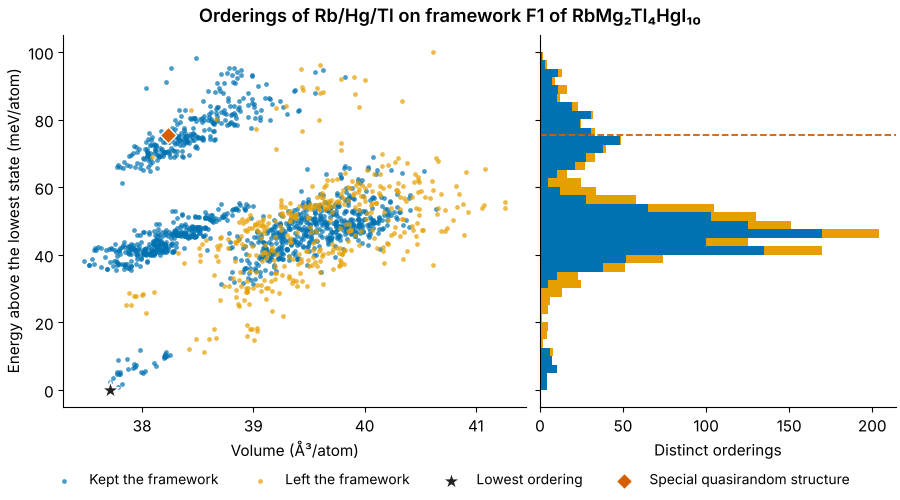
The 1,578 distinct orderings of Rb/Hg/Tl in the 36-atom cell of framework F1 lie from 0.0 to +100.1 meV/atom once relaxed. The special quasirandom structure lies at +75.5. The mean over all arrangements is +51.9. In 406 the atoms left the framework.
